# The search for the structures of AlAsXeO5

The nominal charges in AlAsXeO5 are Al +3, As +5, Xe +2 and O -2. A search relaxed 33373 starts, in cells of up to 64 atoms, and found 3182 distinct states, numbered from the lowest. These energies come from a learned interatomic potential, not from DFT, and are for static structures at zero pressure. They are in meV per atom above the lowest state. A structure is given by its space group, its conventional cell in Å and degrees, and one atom of each site, with its Wyckoff position and fractional coordinates. Wave vectors and meshes refer to the primitive cell that was calculated, which isn't always the one printed. An atom's neighbours are those within 1.2 times the distance of its nearest, with each distance scaled by the two atoms' covalent radii, and any within the sum of those radii.

## The course of the search

Of the states, 98 lie within 5 meV/atom of the lowest, 110 within 10, 332 within 25, 463 within 50 and 1073 within 100. After the first search, 3 more lineages each began from starts of their own, and then all were merged. Before the merger the first search ended at +20.5 meV/atom, and the others at 0.0, +20.5 and +10.0. No start reached the lowest state directly: it came from changing or reordering another, so a lower state may well exist. Within 50 meV/atom of it, starts reached 463 states, 205 of them only once and 45 twice. By the Chao1 estimate about 455 more in that range were missed.

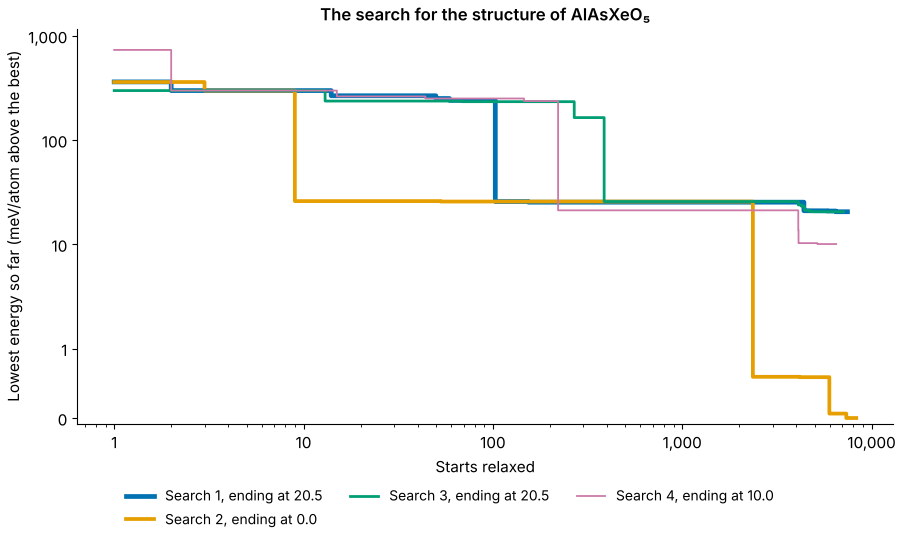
The lowest energy against the number of starts in 4 independent searches, which ended at 20.5, 0.0, 20.5 and 10.0 meV/atom above the lowest state. They were then merged, and 3,960 more starts, not shown, found nothing lower. The energy axis is linear up to 1 meV/atom and logarithmic above.

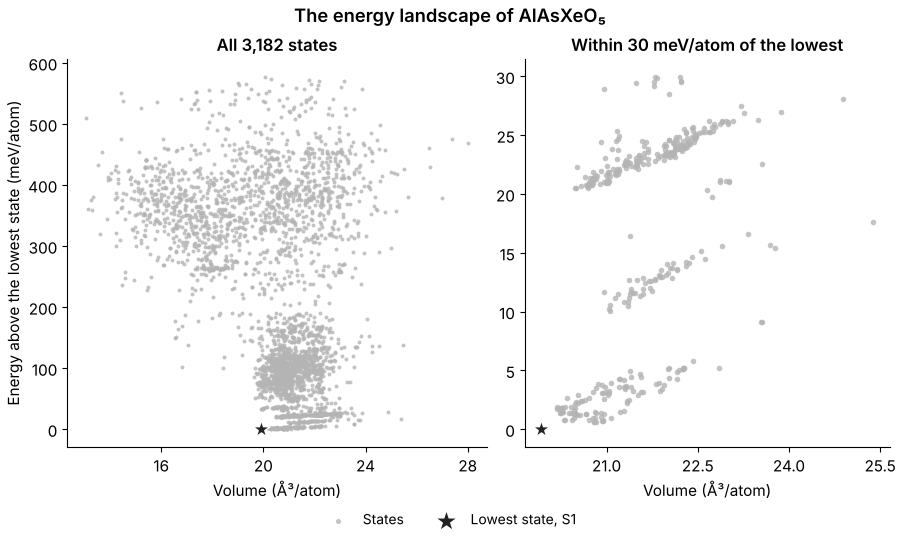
The energy and volume of the 3,182 states that the search relaxed fully, of which 374 lie within 30 meV/atom of the lowest. The lowest, S1, has space group P1 and 19.93 Å³/atom. Only the lower starts were followed to the end, so high states are under-counted.

## The low-lying structures

S1, with 64 atoms in the cell that was calculated:
P1; a 5.531, b 9.593, c 24.576, α 100.2, β 96.4, γ 90.0
Al 0.003 0.982 0.527
Al 0.736 0.404 0.981
Al 0.305 0.300 0.121
Al 0.434 0.086 0.387
Al 0.503 0.483 0.528
Al 0.236 0.903 0.981
Al 0.805 0.800 0.121
Al 0.934 0.586 0.388
As 0.503 0.150 0.528
As 0.235 0.236 0.980
As 0.805 0.468 0.122
As 0.933 0.918 0.386
As 0.003 0.650 0.529
As 0.736 0.736 0.980
As 0.305 0.967 0.122
As 0.433 0.419 0.387
Xe 0.598 0.524 0.717
Xe 0.134 0.859 0.791
Xe 0.084 0.209 0.690
Xe 0.650 0.175 0.819
Xe 0.567 0.886 0.658
Xe 0.167 0.499 0.851
Xe 0.869 0.193 0.254
Xe 0.369 0.693 0.254
O 0.469 0.120 0.459
O 0.758 0.090 0.026
O 0.269 0.266 0.049
O 0.467 0.307 0.957
O 0.979 0.306 0.957
O 0.224 0.063 0.956
O 0.271 0.079 0.552
O 0.759 0.079 0.552
O 0.515 0.323 0.552
O 0.980 0.296 0.483
O 0.771 0.437 0.053
O 0.456 0.773 0.433
O 0.967 0.950 0.455
O 0.165 0.989 0.363
O 0.678 0.989 0.363
O 0.922 0.745 0.363
O 0.573 0.397 0.146
O 0.061 0.397 0.146
O 0.817 0.641 0.146
O 0.283 0.613 0.076
O 0.969 0.618 0.460
O 0.258 0.590 0.026
O 0.770 0.768 0.049
O 0.968 0.807 0.956
O 0.480 0.807 0.956
O 0.724 0.563 0.956
O 0.771 0.579 0.552
O 0.258 0.579 0.552
O 0.015 0.823 0.552
O 0.481 0.796 0.483
O 0.272 0.936 0.053
O 0.955 0.273 0.432
O 0.467 0.450 0.456
O 0.665 0.489 0.363
O 0.178 0.489 0.363
O 0.421 0.246 0.363
O 0.073 0.897 0.145
O 0.561 0.897 0.145
O 0.317 0.140 0.146
O 0.783 0.114 0.076
Al has 4 O at 1.73–1.74 Å; As has 4 O at 1.66 Å; O–O contacts of 1.21 Å.
Volume 19.93 Å³/atom. Energy 0.0 meV/atom.
By those neighbours, no two Al share an anion; no two As share an anion; no two Xe share an anion. All the bonds between cations and anions together form isolated groups and sheets.

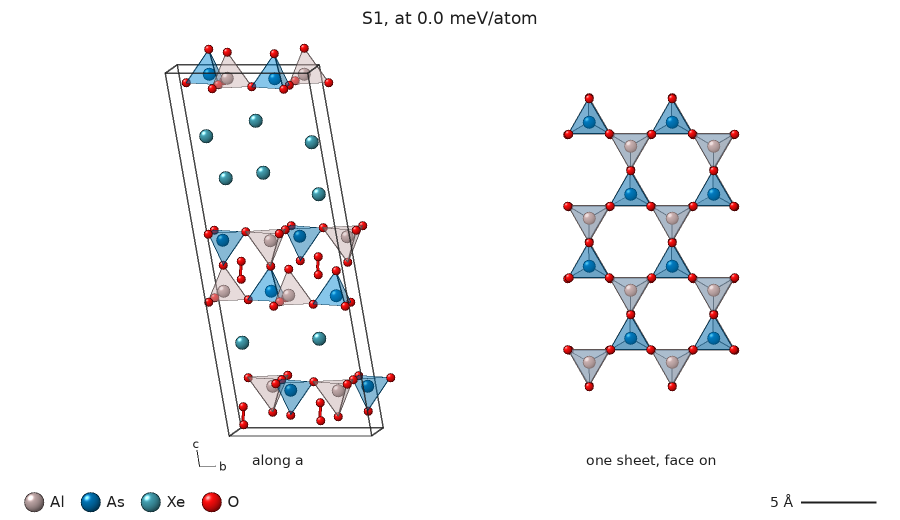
S1, at 0.0 meV/atom, seen along a (left) and as one sheet, face on (right), with its conventional cell outlined. Polyhedra are drawn round Al and As.

S2, with 64 atoms in the cell that was calculated:
P1; a 5.530, b 9.593, c 24.612, α 100.2, β 96.4, γ 90.0
Al 0.014 0.935 0.527
Al 0.242 0.520 0.981
Al 0.812 0.751 0.121
Al 0.445 0.705 0.387
Al 0.514 0.435 0.527
Al 0.742 0.020 0.981
Al 0.312 0.251 0.121
Al 0.944 0.205 0.387
As 0.515 0.769 0.528
As 0.742 0.687 0.980
As 0.312 0.584 0.122
As 0.944 0.871 0.386
As 0.014 0.269 0.528
As 0.241 0.187 0.980
As 0.812 0.084 0.122
As 0.444 0.371 0.386
Xe 0.095 0.495 0.690
Xe 0.145 0.145 0.791
Xe 0.609 0.810 0.717
Xe 0.176 0.784 0.851
Xe 0.579 0.171 0.657
Xe 0.659 0.460 0.818
Xe 0.378 0.978 0.254
Xe 0.878 0.478 0.254
O 0.480 0.737 0.459
O 0.264 0.874 0.026
O 0.776 0.719 0.049
O 0.486 0.595 0.957
O 0.973 0.595 0.957
O 0.730 0.838 0.957
O 0.771 0.861 0.552
O 0.282 0.861 0.552
O 0.526 0.617 0.552
O 0.991 0.581 0.482
O 0.278 0.553 0.053
O 0.467 0.059 0.432
O 0.978 0.903 0.455
O 0.688 0.779 0.363
O 0.176 0.779 0.363
O 0.932 0.023 0.363
O 0.568 0.676 0.146
O 0.080 0.676 0.146
O 0.324 0.432 0.146
O 0.789 0.397 0.076
O 0.980 0.237 0.459
O 0.764 0.374 0.026
O 0.276 0.218 0.049
O 0.985 0.095 0.956
O 0.474 0.095 0.956
O 0.230 0.339 0.956
O 0.270 0.361 0.551
O 0.782 0.361 0.551
O 0.026 0.117 0.552
O 0.492 0.081 0.482
O 0.777 0.053 0.053
O 0.967 0.559 0.432
O 0.478 0.403 0.455
O 0.188 0.279 0.362
O 0.676 0.279 0.362
O 0.432 0.523 0.362
O 0.068 0.176 0.145
O 0.580 0.176 0.145
O 0.824 0.933 0.146
O 0.289 0.897 0.076
Al has 4 O at 1.73–1.74 Å; As has 4 O at 1.66 Å; O–O contacts of 1.21 Å.
Volume 19.95 Å³/atom. Energy +0.1 meV/atom.
By those neighbours, no two Al share an anion; no two As share an anion; no two Xe share an anion. All the bonds between cations and anions together form isolated groups and sheets.

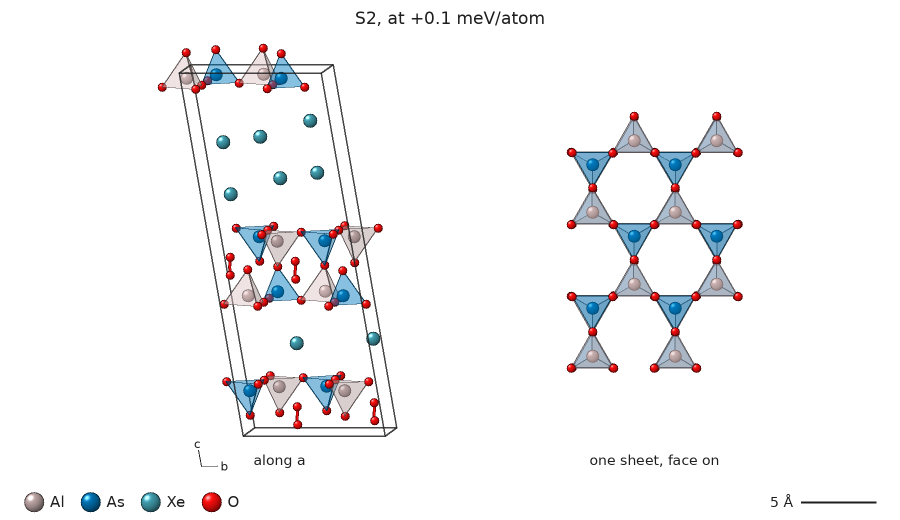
S2, at +0.1 meV/atom, seen along a (left) and as one sheet, face on (right), with its conventional cell outlined. Polyhedra are drawn round Al and As.

S3, with 16 atoms in the cell that was calculated:
C2/m; a 9.579, b 5.530, c 12.978, α 90.0, β 104.3, γ 90.0
Al 4i 0.878 0.500 0.634
As 4i 0.212 0.500 0.636
Xe 4i 0.130 0.000 0.888
O 4i 0.168 0.500 0.504
O 4i 0.984 0.000 0.452
O 4i 0.936 0.500 0.319
O 8j 0.692 0.744 0.319
Al has 4 O at 1.73–1.74 Å; As has 4 O at 1.66 Å; O–O contacts of 1.21 Å.
Volume 20.82 Å³/atom. Energy +0.6 meV/atom.
By those neighbours, no two Al share an anion; no two As share an anion; no two Xe share an anion. All the bonds between cations and anions together form isolated groups and sheets.

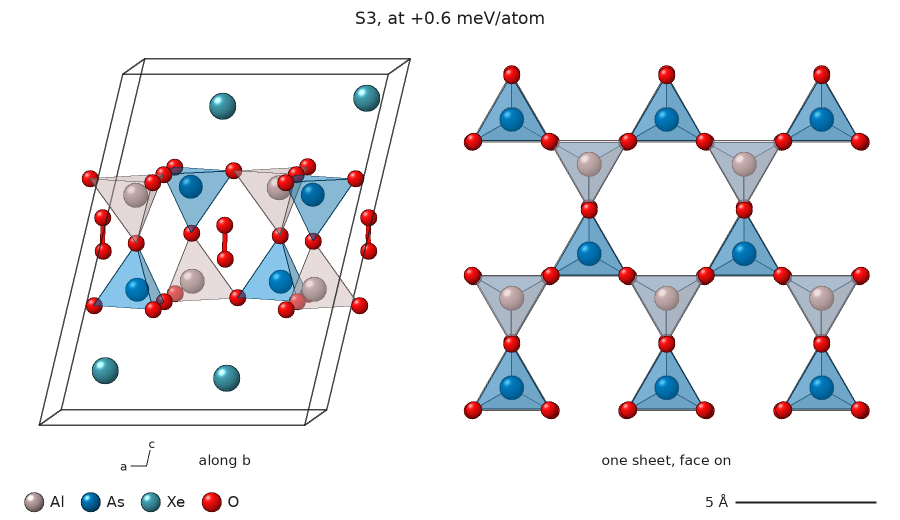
S3, at +0.6 meV/atom, seen along b (left) and as one sheet, face on (right), with its conventional cell outlined. Polyhedra are drawn round Al and As.

S4, with 64 atoms in the cell that was calculated:
P-1; a 5.530, b 5.530, c 25.128, α 90.0, β 90.0, γ 60.0
Al 2i 0.501 0.496 0.317
Al 2i 0.833 0.836 0.817
As 2i 0.168 0.163 0.318
As 2i 0.499 0.503 0.818
Xe 2i 0.834 0.832 0.444
Xe 2i 0.166 0.168 0.944
O 2i 0.168 0.163 0.252
O 2i 0.166 0.170 0.726
O 2i 0.157 0.675 0.659
O 2i 0.669 0.162 0.659
O 2i 0.670 0.675 0.659
O 2i 0.499 0.503 0.752
O 2i 0.834 0.830 0.226
O 2i 0.826 0.335 0.159
O 2i 0.338 0.822 0.159
O 2i 0.338 0.335 0.159
Al has 4 O at 1.73–1.74 Å; As has 4 O at 1.66 Å; O–O contacts of 1.21 Å.
Volume 20.80 Å³/atom. Energy +0.6 meV/atom.
By those neighbours, no two Al share an anion; no two As share an anion; no two Xe share an anion. All the bonds between cations and anions together form isolated groups and sheets.

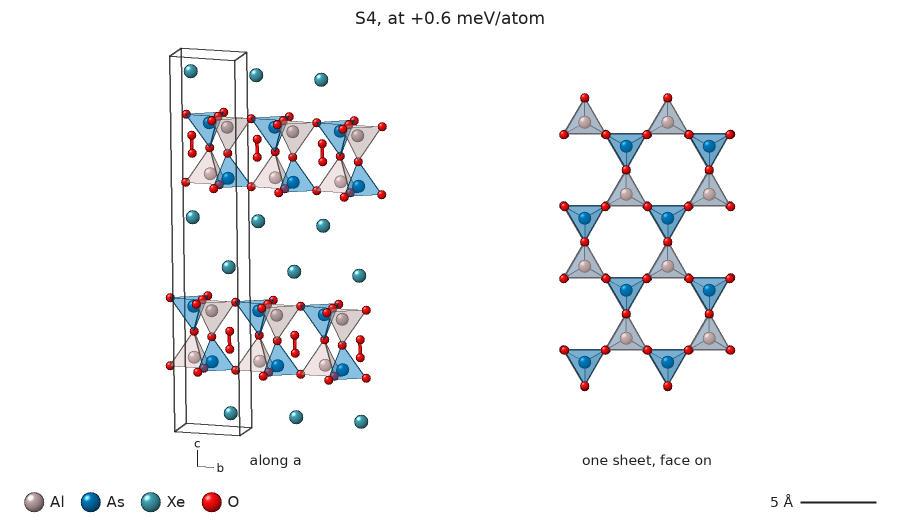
S4, at +0.6 meV/atom, seen along a (left) and as one sheet, face on (right), with its conventional cell outlined. Polyhedra are drawn round Al and As.

S5, with 16 atoms in the cell that was calculated:
C2/m; a 9.579, b 5.531, c 12.960, α 90.0, β 104.3, γ 90.0
Al 4i 0.288 0.000 0.866
As 4i 0.621 0.000 0.864
Xe 4i 0.370 0.500 0.611
O 4i 0.665 0.000 0.996
O 4i 0.016 0.000 0.048
O 4i 0.056 0.500 0.181
O 8j 0.312 0.756 0.181
Al has 4 O at 1.73–1.74 Å; As has 4 O at 1.65–1.66 Å; O–O contacts of 1.21 Å.
Volume 20.79 Å³/atom. Energy +0.6 meV/atom.
By those neighbours, no two Al share an anion; no two As share an anion; no two Xe share an anion. All the bonds between cations and anions together form isolated groups and sheets.

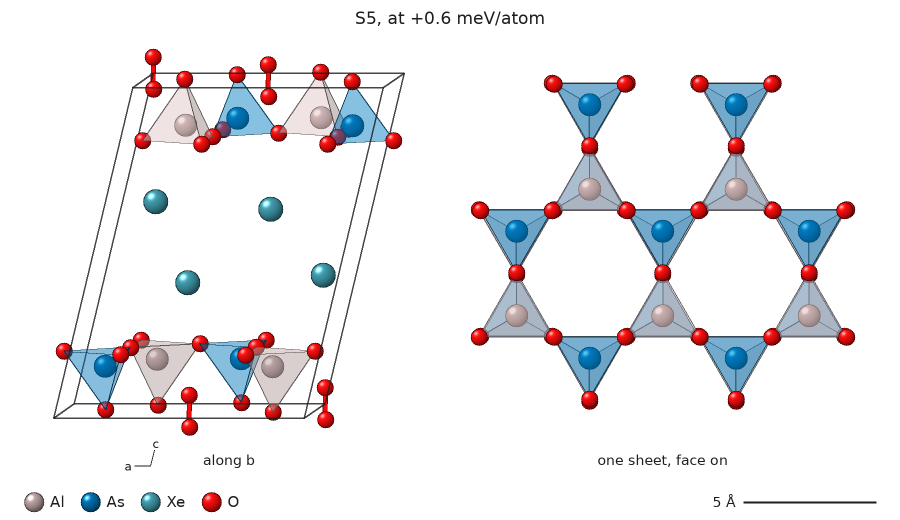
S5, at +0.6 meV/atom, seen along b (left) and as one sheet, face on (right), with its conventional cell outlined. Polyhedra are drawn round Al and As.

S6, with 64 atoms in the cell that was calculated:
P1; a 5.530, b 9.579, c 25.486, α 93.6, β 96.2, γ 90.0
Al 0.629 0.375 0.260
Al 0.870 0.123 0.740
Al 0.436 0.312 0.873
Al 0.062 0.186 0.126
Al 0.129 0.875 0.260
Al 0.370 0.623 0.740
Al 0.936 0.812 0.873
Al 0.562 0.686 0.126
As 0.129 0.208 0.260
As 0.369 0.290 0.739
As 0.937 0.145 0.874
As 0.562 0.352 0.125
As 0.629 0.708 0.260
As 0.869 0.790 0.739
As 0.437 0.645 0.874
As 0.062 0.852 0.125
Xe 0.747 0.746 0.500
Xe 0.805 0.432 0.612
Xe 0.692 0.061 0.388
Xe 0.248 0.251 0.499
Xe 0.304 0.937 0.612
Xe 0.191 0.565 0.387
Xe 0.999 0.499 0.000
Xe 0.499 0.999 0.000
O 0.096 0.197 0.195
O 0.891 0.464 0.783
O 0.402 0.301 0.805
O 0.114 0.205 0.717
O 0.602 0.205 0.717
O 0.358 0.448 0.717
O 0.384 0.293 0.283
O 0.896 0.293 0.283
O 0.140 0.049 0.283
O 0.607 0.034 0.217
O 0.904 0.134 0.808
O 0.084 0.526 0.169
O 0.594 0.363 0.191
O 0.307 0.267 0.103
O 0.794 0.267 0.103
O 0.550 0.511 0.103
O 0.192 0.230 0.897
O 0.704 0.230 0.897
O 0.948 0.986 0.897
O 0.415 0.971 0.830
O 0.596 0.697 0.195
O 0.391 0.964 0.783
O 0.902 0.801 0.805
O 0.614 0.705 0.716
O 0.102 0.705 0.716
O 0.858 0.948 0.717
O 0.884 0.793 0.283
O 0.397 0.793 0.283
O 0.640 0.549 0.283
O 0.107 0.534 0.217
O 0.404 0.635 0.808
O 0.583 0.026 0.169
O 0.095 0.863 0.191
O 0.806 0.767 0.103
O 0.294 0.767 0.103
O 0.051 0.011 0.103
O 0.692 0.730 0.897
O 0.204 0.730 0.897
O 0.448 0.486 0.897
O 0.915 0.471 0.830
Al has 4 O at 1.73–1.74 Å; As has 4 O at 1.66 Å; O–O contacts of 1.21 Å.
Volume 20.93 Å³/atom. Energy +0.7 meV/atom.
By those neighbours, no two Al share an anion; no two As share an anion; no two Xe share an anion. All the bonds between cations and anions together form isolated groups and sheets.

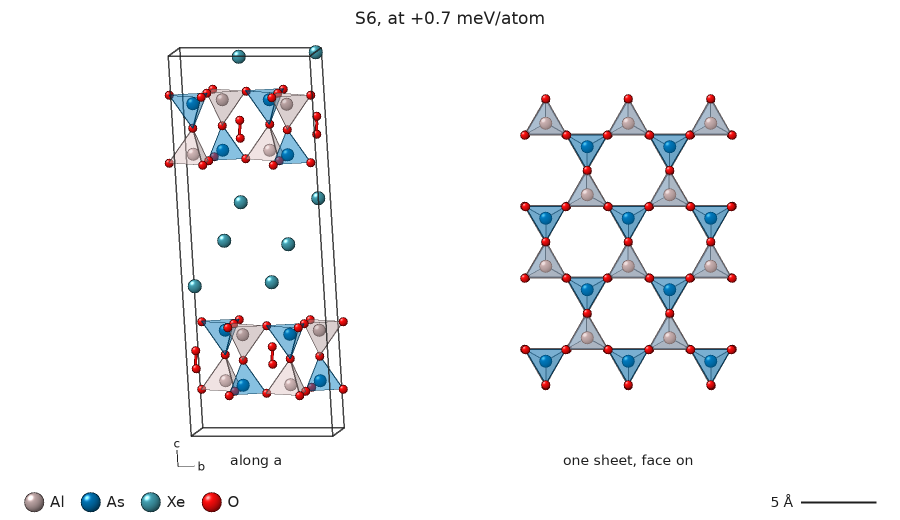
S6, at +0.7 meV/atom, seen along a (left) and as one sheet, face on (right), with its conventional cell outlined. Polyhedra are drawn round Al and As.

S7, with 64 atoms in the cell that was calculated:
P1; a 5.530, b 9.579, c 25.495, α 93.6, β 96.2, γ 90.0
Al 0.629 0.712 0.260
Al 0.868 0.789 0.740
Al 0.435 0.645 0.873
Al 0.062 0.856 0.126
Al 0.129 0.212 0.260
Al 0.368 0.289 0.740
Al 0.935 0.145 0.873
Al 0.562 0.356 0.126
As 0.129 0.879 0.261
As 0.368 0.622 0.739
As 0.935 0.811 0.874
As 0.561 0.689 0.126
As 0.629 0.379 0.261
As 0.868 0.122 0.739
As 0.435 0.311 0.874
As 0.062 0.189 0.126
Xe 0.250 0.250 0.499
Xe 0.805 0.433 0.612
Xe 0.692 0.063 0.388
Xe 0.748 0.749 0.500
Xe 0.303 0.936 0.612
Xe 0.191 0.568 0.388
Xe 0.998 0.500 0.000
Xe 0.499 0.000 0.000
O 0.096 0.868 0.195
O 0.889 0.463 0.783
O 0.400 0.633 0.805
O 0.600 0.699 0.716
O 0.113 0.700 0.716
O 0.356 0.456 0.717
O 0.896 0.801 0.283
O 0.384 0.801 0.283
O 0.140 0.045 0.283
O 0.607 0.038 0.217
O 0.902 0.800 0.808
O 0.084 0.530 0.169
O 0.594 0.700 0.191
O 0.794 0.767 0.103
O 0.306 0.767 0.103
O 0.550 0.523 0.103
O 0.702 0.734 0.896
O 0.190 0.734 0.897
O 0.947 0.978 0.896
O 0.413 0.971 0.830
O 0.596 0.368 0.195
O 0.390 0.963 0.783
O 0.901 0.133 0.805
O 0.100 0.199 0.716
O 0.613 0.199 0.717
O 0.856 0.956 0.716
O 0.396 0.301 0.283
O 0.884 0.301 0.283
O 0.640 0.545 0.283
O 0.107 0.538 0.217
O 0.402 0.300 0.808
O 0.583 0.030 0.169
O 0.095 0.200 0.191
O 0.294 0.267 0.103
O 0.807 0.267 0.103
O 0.050 0.023 0.103
O 0.203 0.234 0.897
O 0.690 0.234 0.896
O 0.447 0.478 0.896
O 0.913 0.471 0.830
Al has 4 O at 1.73–1.74 Å; As has 4 O at 1.66 Å; O–O contacts of 1.21 Å.
Volume 20.93 Å³/atom. Energy +0.7 meV/atom.
By those neighbours, no two Al share an anion; no two As share an anion; no two Xe share an anion. All the bonds between cations and anions together form isolated groups and sheets.

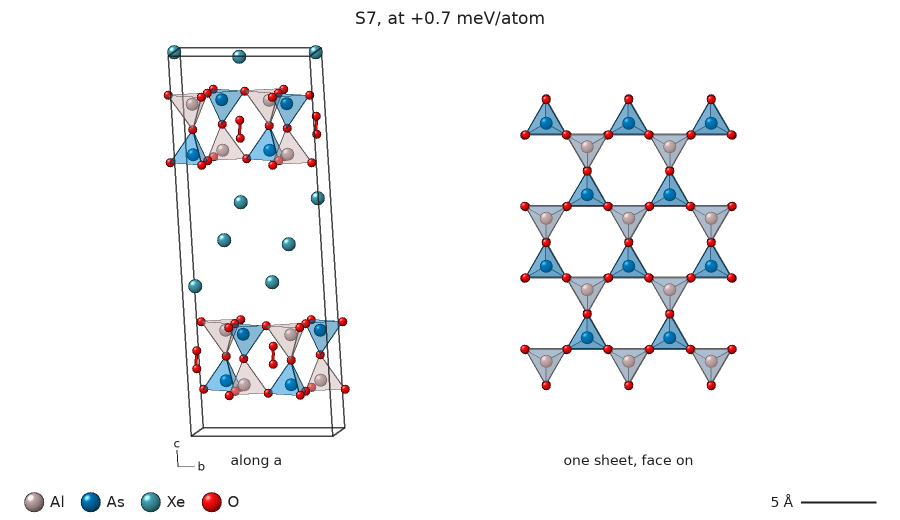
S7, at +0.7 meV/atom, seen along a (left) and as one sheet, face on (right), with its conventional cell outlined. Polyhedra are drawn round Al and As.

S8, with 64 atoms in the cell that was calculated:
P1; a 5.529, b 9.591, c 24.675, α 87.8, β 83.6, γ 90.0
Al 0.484 0.592 0.035
Al 0.747 0.311 0.498
Al 0.179 0.131 0.636
Al 0.052 0.772 0.898
Al 0.984 0.091 0.035
Al 0.247 0.812 0.498
Al 0.679 0.631 0.636
Al 0.552 0.272 0.898
As 0.983 0.758 0.036
As 0.248 0.145 0.498
As 0.679 0.298 0.637
As 0.552 0.605 0.897
As 0.484 0.258 0.036
As 0.748 0.645 0.498
As 0.179 0.798 0.637
As 0.052 0.105 0.897
Xe 0.878 0.636 0.244
Xe 0.333 0.891 0.334
Xe 0.398 0.326 0.202
Xe 0.837 0.200 0.325
Xe 0.420 0.907 0.164
Xe 0.313 0.484 0.370
Xe 0.616 0.951 0.767
Xe 0.116 0.451 0.767
O 0.017 0.764 0.968
O 0.725 0.974 0.543
O 0.214 0.139 0.566
O 0.503 0.228 0.474
O 0.015 0.228 0.474
O 0.259 0.985 0.475
O 0.728 0.675 0.059
O 0.215 0.674 0.059
O 0.973 0.918 0.059
O 0.506 0.929 0.991
O 0.712 0.304 0.569
O 0.030 0.434 0.942
O 0.519 0.599 0.965
O 0.808 0.689 0.874
O 0.320 0.689 0.874
O 0.564 0.445 0.874
O 0.424 0.214 0.660
O 0.911 0.214 0.660
O 0.667 0.458 0.660
O 0.201 0.469 0.592
O 0.517 0.264 0.968
O 0.226 0.474 0.542
O 0.714 0.638 0.565
O 0.003 0.729 0.474
O 0.515 0.729 0.474
O 0.759 0.485 0.475
O 0.228 0.175 0.059
O 0.716 0.175 0.059
O 0.473 0.418 0.059
O 0.006 0.429 0.991
O 0.212 0.804 0.569
O 0.530 0.934 0.942
O 0.019 0.099 0.965
O 0.308 0.188 0.874
O 0.820 0.189 0.874
O 0.063 0.945 0.874
O 0.923 0.714 0.660
O 0.411 0.714 0.660
O 0.167 0.958 0.660
O 0.701 0.969 0.592
Al has 4 O at 1.73–1.74 Å; As has 4 O at 1.66 Å; O–O contacts of 1.21 Å.
Volume 20.31 Å³/atom. Energy +0.8 meV/atom.
By those neighbours, no two Al share an anion; no two As share an anion; no two Xe share an anion. All the bonds between cations and anions together form isolated groups and sheets.

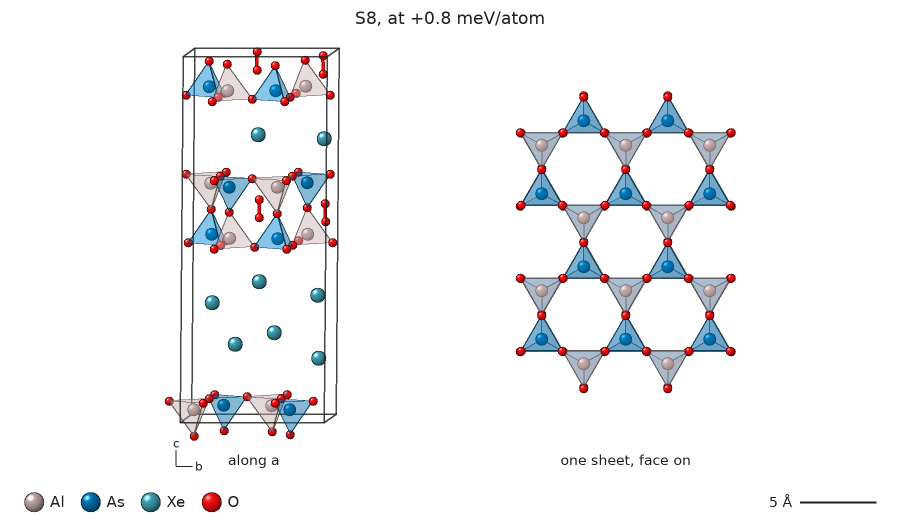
S8, at +0.8 meV/atom, seen along a (left) and as one sheet, face on (right), with its conventional cell outlined. Polyhedra are drawn round Al and As.

S9, with 64 atoms in the cell that was calculated:
P1; a 5.530, b 9.578, c 25.296, α 90.0, β 90.0, γ 90.0
Al 0.831 0.176 0.483
Al 0.329 0.343 0.002
Al 0.830 0.177 0.869
Al 0.330 0.342 0.616
Al 0.331 0.676 0.483
Al 0.830 0.843 0.002
Al 0.330 0.677 0.869
Al 0.830 0.842 0.616
As 0.331 0.342 0.482
As 0.829 0.177 0.003
As 0.330 0.344 0.868
As 0.831 0.176 0.617
As 0.831 0.842 0.482
As 0.330 0.677 0.003
As 0.830 0.844 0.868
As 0.330 0.676 0.617
Xe 0.331 0.679 0.242
Xe 0.328 0.011 0.130
Xe 0.832 0.510 0.355
Xe 0.830 0.174 0.243
Xe 0.831 0.509 0.130
Xe 0.330 0.009 0.355
Xe 0.330 0.010 0.742
Xe 0.830 0.509 0.742
O 0.330 0.342 0.548
O 0.330 0.010 0.959
O 0.829 0.177 0.937
O 0.585 0.258 0.025
O 0.073 0.258 0.025
O 0.829 0.014 0.025
O 0.574 0.261 0.460
O 0.087 0.262 0.460
O 0.332 0.505 0.460
O 0.831 0.509 0.526
O 0.329 0.343 0.933
O 0.331 0.009 0.573
O 0.831 0.176 0.551
O 0.587 0.257 0.640
O 0.074 0.257 0.640
O 0.830 0.013 0.640
O 0.573 0.262 0.845
O 0.086 0.262 0.845
O 0.330 0.506 0.845
O 0.830 0.510 0.911
O 0.831 0.842 0.548
O 0.830 0.510 0.959
O 0.329 0.677 0.937
O 0.086 0.758 0.025
O 0.574 0.758 0.025
O 0.329 0.514 0.025
O 0.074 0.761 0.460
O 0.586 0.762 0.460
O 0.832 0.005 0.460
O 0.331 0.009 0.526
O 0.830 0.844 0.933
O 0.831 0.509 0.573
O 0.330 0.676 0.551
O 0.086 0.757 0.640
O 0.574 0.757 0.640
O 0.330 0.513 0.640
O 0.074 0.762 0.845
O 0.586 0.762 0.845
O 0.830 0.006 0.845
O 0.330 0.010 0.911
Al has 4 O at 1.73–1.74 Å; As has 4 O at 1.66 Å; O–O contacts of 1.21 Å.
Volume 20.94 Å³/atom. Energy +0.8 meV/atom.
By those neighbours, no two Al share an anion; no two As share an anion; no two Xe share an anion. All the bonds between cations and anions together form isolated groups and sheets.

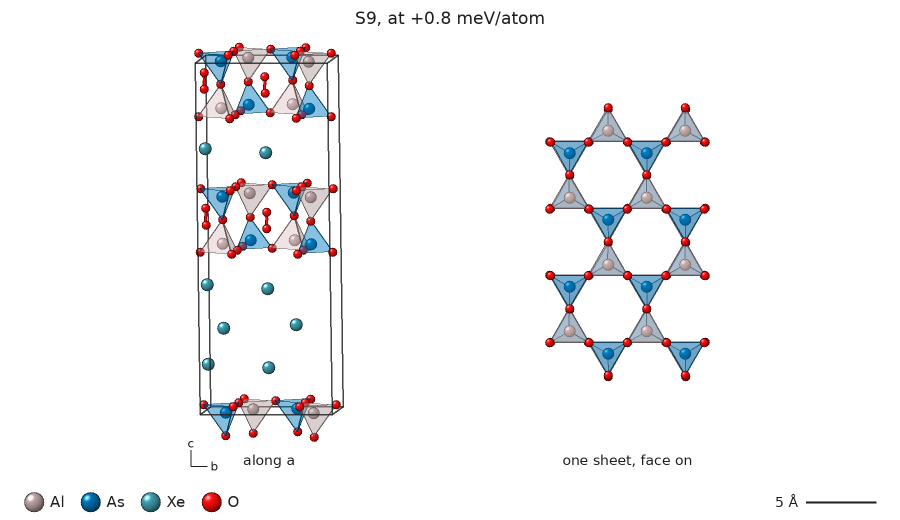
S9, at +0.8 meV/atom, seen along a (left) and as one sheet, face on (right), with its conventional cell outlined. Polyhedra are drawn round Al and As.

S10, with 64 atoms in the cell that was calculated:
P1; a 5.529, b 9.591, c 24.688, α 92.0, β 96.4, γ 90.0
Al 0.924 0.894 0.854
Al 0.659 0.511 0.317
Al 0.227 0.357 0.454
Al 0.355 0.048 0.716
Al 0.424 0.394 0.854
Al 0.159 0.011 0.317
Al 0.727 0.857 0.455
Al 0.855 0.548 0.716
As 0.424 0.061 0.855
As 0.158 0.344 0.316
As 0.728 0.523 0.455
As 0.855 0.881 0.715
As 0.924 0.560 0.855
As 0.658 0.844 0.316
As 0.228 0.023 0.455
As 0.355 0.382 0.715
Xe 0.014 0.449 0.030
Xe 0.054 0.887 0.109
Xe 0.509 0.140 0.019
Xe 0.595 0.160 0.189
Xe 0.490 0.732 0.982
Xe 0.576 0.579 0.153
Xe 0.791 0.202 0.585
Xe 0.291 0.703 0.585
O 0.390 0.054 0.787
O 0.681 0.182 0.361
O 0.192 0.351 0.384
O 0.391 0.423 0.293
O 0.903 0.424 0.293
O 0.147 0.180 0.293
O 0.192 0.982 0.878
O 0.680 0.982 0.878
O 0.436 0.225 0.877
O 0.902 0.223 0.810
O 0.694 0.517 0.388
O 0.377 0.719 0.761
O 0.889 0.887 0.783
O 0.087 0.961 0.692
O 0.599 0.961 0.692
O 0.843 0.717 0.692
O 0.496 0.444 0.479
O 0.983 0.444 0.479
O 0.739 0.688 0.478
O 0.206 0.686 0.411
O 0.891 0.554 0.787
O 0.181 0.682 0.361
O 0.692 0.851 0.384
O 0.891 0.923 0.293
O 0.403 0.923 0.293
O 0.647 0.680 0.293
O 0.692 0.481 0.878
O 0.179 0.481 0.878
O 0.936 0.725 0.878
O 0.402 0.723 0.810
O 0.194 0.017 0.388
O 0.877 0.219 0.760
O 0.389 0.388 0.783
O 0.587 0.461 0.692
O 0.099 0.461 0.692
O 0.343 0.217 0.692
O 0.995 0.944 0.479
O 0.483 0.944 0.479
O 0.239 0.188 0.478
O 0.705 0.186 0.410
Al has 4 O at 1.73–1.74 Å; As has 4 O at 1.66 Å; O–O contacts of 1.21 Å.
Volume 20.32 Å³/atom. Energy +0.8 meV/atom.
By those neighbours, no two Al share an anion; no two As share an anion; no two Xe share an anion. All the bonds between cations and anions together form isolated groups and sheets.

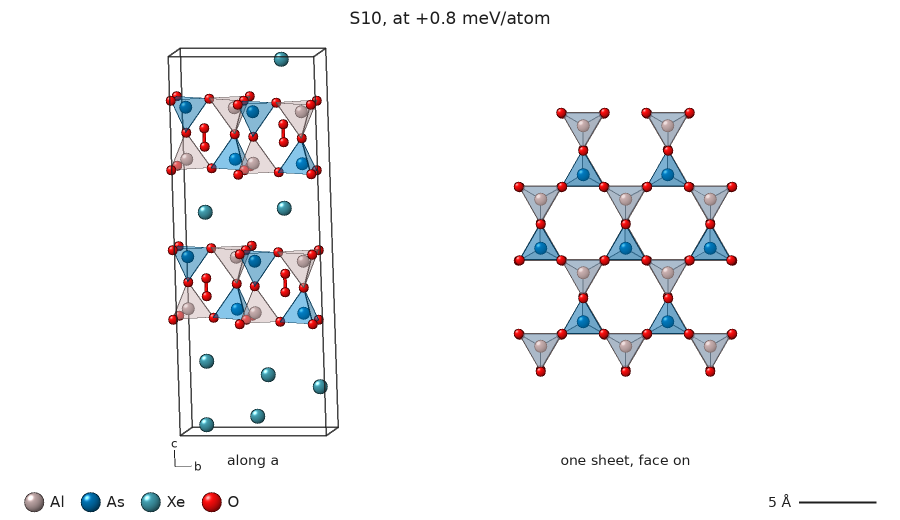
S10, at +0.8 meV/atom, seen along a (left) and as one sheet, face on (right), with its conventional cell outlined. Polyhedra are drawn round Al and As.

S11, with 64 atoms in the cell that was calculated:
Cm; a 49.336, b 5.529, c 9.587, α 90.0, β 90.7, γ 90.0
Al 2a 0.018 0.000 0.860
Al 2a 0.251 0.000 0.677
Al 2a 0.320 0.500 0.848
Al 2a 0.450 0.500 0.189
Al 2a 0.018 0.500 0.359
Al 2a 0.251 0.500 0.178
Al 2a 0.320 0.000 0.348
Al 2a 0.450 0.000 0.689
As 2a 0.019 0.500 0.693
As 2a 0.251 0.500 0.844
As 2a 0.320 0.000 0.682
As 2a 0.449 0.000 0.355
As 2a 0.019 0.000 0.193
As 2a 0.251 0.000 0.344
As 2a 0.320 0.500 0.182
As 2a 0.450 0.500 0.855
Xe 2a 0.099 0.500 0.616
Xe 2a 0.124 0.000 0.320
Xe 2a 0.153 0.000 0.796
Xe 2a 0.186 0.500 0.518
Xe 2a 0.085 0.500 0.042
Xe 2a 0.172 0.500 0.099
Xe 2a 0.385 0.000 0.018
Xe 2a 0.385 0.500 0.518
O 2a 0.485 0.000 0.692
O 2a 0.273 0.000 0.012
O 2a 0.285 0.500 0.844
O 4b 0.239 0.256 0.762
O 2a 0.240 0.500 0.006
O 4b 0.030 0.744 0.775
O 2a 0.030 0.500 0.531
O 2a 0.496 0.500 0.525
O 4b 0.332 0.244 0.764
O 2a 0.472 0.000 0.023
O 2a 0.483 0.500 0.857
O 4b 0.438 0.756 0.273
O 2a 0.438 0.000 0.517
O 2a 0.332 0.000 0.520
O 2a 0.287 0.000 0.680
O 2a 0.298 0.500 0.513
O 2a 0.485 0.500 0.191
O 2a 0.273 0.500 0.512
O 2a 0.285 0.000 0.346
O 4b 0.239 0.756 0.262
O 2a 0.240 0.000 0.506
O 4b 0.030 0.244 0.275
O 2a 0.030 0.000 0.031
O 2a 0.496 0.000 0.025
O 2a 0.287 0.500 0.180
O 2a 0.472 0.500 0.523
O 2a 0.483 0.000 0.356
O 4b 0.438 0.256 0.773
O 2a 0.438 0.500 0.017
O 4b 0.332 0.744 0.264
O 2a 0.332 0.500 0.020
O 2a 0.298 0.000 0.014
Al has 4 O at 1.73–1.74 Å; As has 4 O at 1.66 Å; O–O contacts of 1.21 Å.
Volume 20.43 Å³/atom. Energy +0.8 meV/atom.
By those neighbours, no two Al share an anion; no two As share an anion; no two Xe share an anion. All the bonds between cations and anions together form isolated groups and sheets.

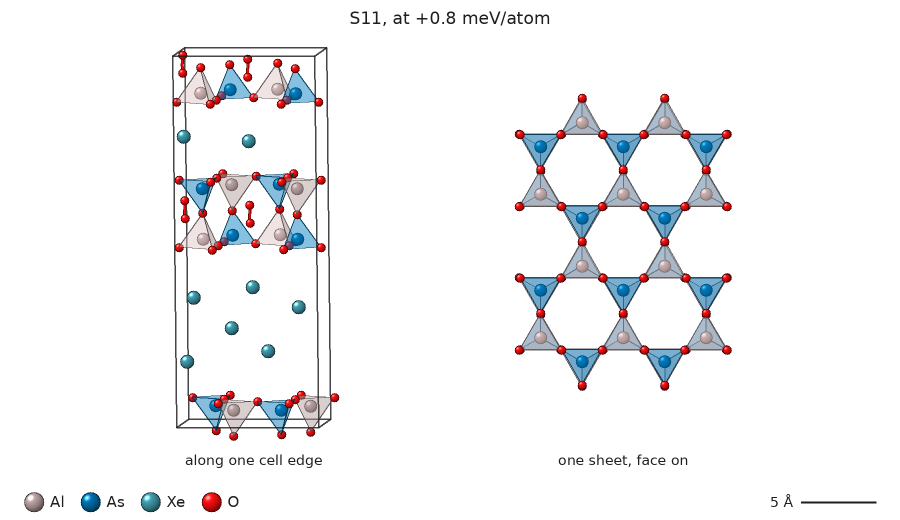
S11, at +0.8 meV/atom, seen along one cell edge (left) and as one sheet, face on (right), with its smallest cell outlined. Polyhedra are drawn round Al and As where four to nine neighbours enclose it.

S12, with 64 atoms in the cell that was calculated:
P1; a 5.527, b 9.584, c 25.462, α 98.5, β 96.2, γ 90.0
Al 0.000 0.974 0.517
Al 0.739 0.434 0.992
Al 0.305 0.321 0.126
Al 0.433 0.087 0.382
Al 0.500 0.474 0.517
Al 0.239 0.935 0.992
Al 0.806 0.821 0.126
Al 0.933 0.587 0.382
As 0.500 0.140 0.518
As 0.238 0.267 0.990
As 0.806 0.488 0.127
As 0.932 0.920 0.381
As 0.000 0.641 0.518
As 0.739 0.768 0.991
As 0.307 0.988 0.127
As 0.432 0.420 0.381
Xe 0.580 0.452 0.674
Xe 0.127 0.732 0.770
Xe 0.111 0.172 0.738
Xe 0.671 0.025 0.857
Xe 0.568 0.880 0.652
Xe 0.659 0.452 0.835
Xe 0.869 0.205 0.254
Xe 0.369 0.703 0.254
O 0.467 0.112 0.451
O 0.760 0.118 0.035
O 0.271 0.294 0.057
O 0.471 0.340 0.968
O 0.983 0.339 0.968
O 0.228 0.096 0.968
O 0.268 0.068 0.541
O 0.756 0.069 0.541
O 0.510 0.311 0.540
O 0.978 0.290 0.473
O 0.773 0.461 0.061
O 0.454 0.771 0.426
O 0.965 0.947 0.448
O 0.165 0.992 0.358
O 0.677 0.992 0.358
O 0.921 0.749 0.359
O 0.573 0.415 0.150
O 0.061 0.416 0.150
O 0.817 0.659 0.150
O 0.284 0.637 0.083
O 0.967 0.614 0.452
O 0.260 0.618 0.035
O 0.772 0.796 0.057
O 0.971 0.840 0.968
O 0.483 0.839 0.968
O 0.728 0.597 0.969
O 0.768 0.568 0.541
O 0.256 0.569 0.541
O 0.010 0.812 0.541
O 0.478 0.790 0.474
O 0.274 0.962 0.061
O 0.954 0.271 0.425
O 0.465 0.447 0.448
O 0.665 0.492 0.359
O 0.177 0.493 0.359
O 0.421 0.249 0.359
O 0.075 0.915 0.150
O 0.562 0.916 0.150
O 0.317 0.159 0.150
O 0.784 0.137 0.083
Al has 4 O at 1.73–1.74 Å; As has 4 O at 1.66 Å; O–O contacts of 1.21 Å.
Volume 20.72 Å³/atom. Energy +0.8 meV/atom.
By those neighbours, no two Al share an anion; no two As share an anion; no two Xe share an anion. All the bonds between cations and anions together form isolated groups and sheets.

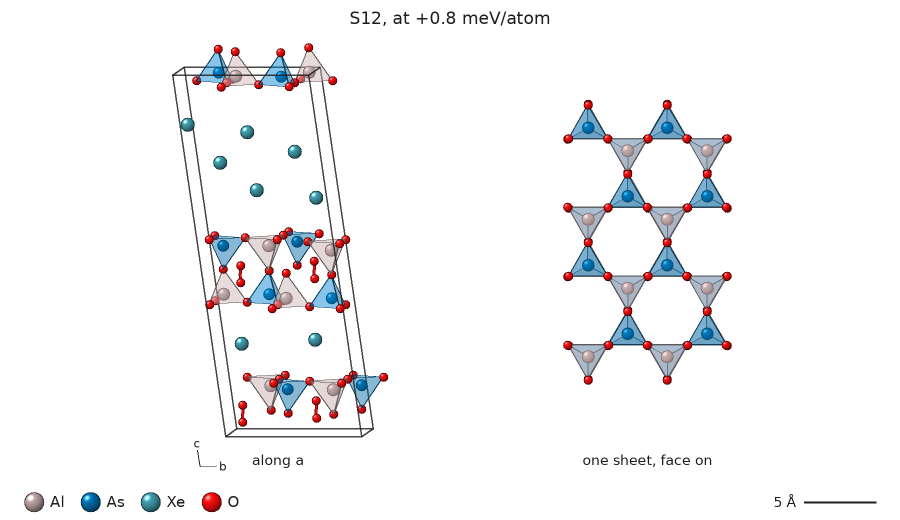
S12, at +0.8 meV/atom, seen along a (left) and as one sheet, face on (right), with its conventional cell outlined. Polyhedra are drawn round Al and As.

S15, with 64 atoms in the cell that was calculated:
P1; a 5.531, b 9.578, c 25.161, α 93.8, β 90.3, γ 90.0
Al 0.863 0.154 0.479
Al 0.360 0.413 0.001
Al 0.857 0.223 0.867
Al 0.366 0.344 0.613
Al 0.360 0.654 0.479
Al 0.861 0.913 0.002
Al 0.356 0.723 0.868
Al 0.864 0.844 0.613
As 0.362 0.321 0.478
As 0.860 0.246 0.002
As 0.357 0.390 0.866
As 0.866 0.177 0.614
As 0.861 0.820 0.478
As 0.361 0.747 0.003
As 0.857 0.890 0.867
As 0.364 0.677 0.614
Xe 0.359 0.598 0.260
Xe 0.857 0.570 0.131
Xe 0.868 0.329 0.326
Xe 0.369 0.197 0.147
Xe 0.865 0.945 0.223
Xe 0.366 0.978 0.352
Xe 0.363 0.032 0.741
Xe 0.860 0.532 0.740
O 0.364 0.333 0.544
O 0.360 0.072 0.958
O 0.859 0.234 0.936
O 0.617 0.331 0.025
O 0.105 0.331 0.025
O 0.861 0.088 0.026
O 0.606 0.235 0.456
O 0.118 0.235 0.456
O 0.361 0.479 0.455
O 0.860 0.494 0.522
O 0.360 0.402 0.933
O 0.362 0.992 0.522
O 0.864 0.165 0.548
O 0.623 0.263 0.637
O 0.111 0.262 0.637
O 0.865 0.018 0.637
O 0.601 0.305 0.844
O 0.113 0.305 0.844
O 0.357 0.549 0.844
O 0.857 0.564 0.911
O 0.863 0.832 0.544
O 0.861 0.573 0.959
O 0.359 0.735 0.937
O 0.119 0.833 0.026
O 0.606 0.831 0.026
O 0.360 0.588 0.025
O 0.861 0.979 0.455
O 0.616 0.735 0.455
O 0.103 0.735 0.455
O 0.367 0.005 0.570
O 0.859 0.902 0.933
O 0.862 0.503 0.570
O 0.362 0.665 0.548
O 0.120 0.762 0.637
O 0.608 0.763 0.636
O 0.365 0.519 0.637
O 0.099 0.804 0.844
O 0.612 0.805 0.844
O 0.857 0.048 0.844
O 0.357 0.064 0.910
Al has 4 O at 1.73–1.74 Å; As has 4 O at 1.66 Å; O–O contacts of 1.21 Å.
Volume 20.78 Å³/atom. Energy +1.0 meV/atom.
By those neighbours, no two Al share an anion; no two As share an anion; no two Xe share an anion. All the bonds between cations and anions together form isolated groups and sheets.

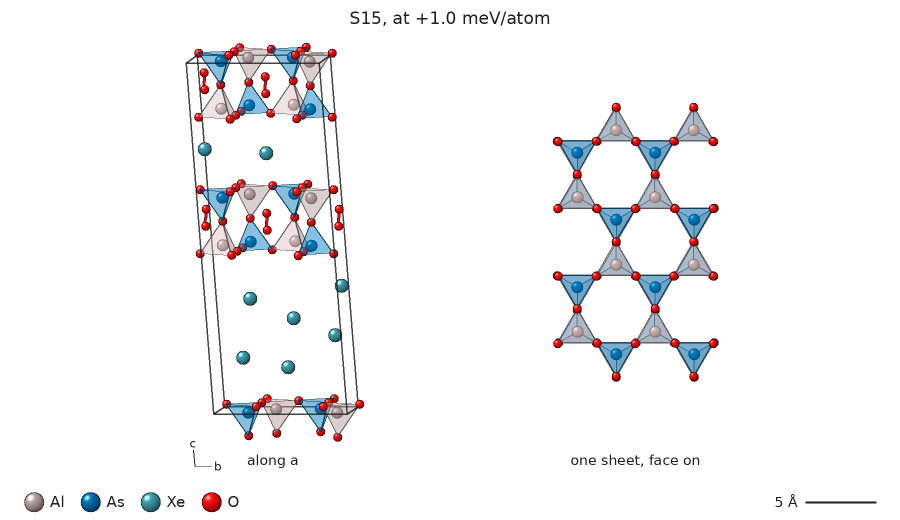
S15, at +1.0 meV/atom, seen along a (left) and as one sheet, face on (right), with its conventional cell outlined. Polyhedra are drawn round Al and As.

S17, with 64 atoms in the cell that was calculated:
P1; a 5.529, b 9.577, c 25.852, α 100.5, β 96.1, γ 90.0
Al 0.999 0.998 0.514
Al 0.741 0.408 0.994
Al 0.307 0.307 0.127
Al 0.432 0.098 0.380
Al 0.498 0.498 0.514
Al 0.240 0.908 0.993
Al 0.807 0.807 0.127
Al 0.932 0.598 0.381
As 0.499 0.164 0.515
As 0.240 0.241 0.993
As 0.807 0.474 0.128
As 0.932 0.931 0.380
As 0.999 0.664 0.515
As 0.740 0.742 0.993
As 0.307 0.974 0.128
As 0.432 0.431 0.380
Xe 0.578 0.439 0.672
Xe 0.118 0.747 0.754
Xe 0.120 0.199 0.754
Xe 0.672 0.016 0.860
Xe 0.566 0.911 0.648
Xe 0.660 0.517 0.835
Xe 0.869 0.203 0.254
Xe 0.370 0.703 0.254
O 0.466 0.130 0.449
O 0.762 0.096 0.036
O 0.273 0.274 0.058
O 0.472 0.311 0.970
O 0.985 0.311 0.970
O 0.229 0.067 0.970
O 0.266 0.095 0.537
O 0.754 0.095 0.537
O 0.510 0.338 0.536
O 0.977 0.309 0.471
O 0.775 0.440 0.062
O 0.454 0.786 0.423
O 0.965 0.964 0.445
O 0.164 0.001 0.357
O 0.677 0.001 0.357
O 0.921 0.757 0.357
O 0.574 0.404 0.151
O 0.062 0.404 0.151
O 0.818 0.648 0.150
O 0.286 0.620 0.084
O 0.966 0.632 0.449
O 0.262 0.596 0.037
O 0.773 0.776 0.059
O 0.973 0.811 0.970
O 0.485 0.811 0.970
O 0.730 0.568 0.971
O 0.766 0.594 0.538
O 0.254 0.594 0.538
O 0.010 0.838 0.537
O 0.477 0.809 0.471
O 0.275 0.941 0.062
O 0.953 0.286 0.423
O 0.464 0.465 0.445
O 0.665 0.501 0.357
O 0.177 0.501 0.357
O 0.421 0.258 0.357
O 0.075 0.904 0.151
O 0.562 0.904 0.151
O 0.318 0.148 0.150
O 0.785 0.119 0.084
Al has 4 O at 1.73–1.74 Å; As has 4 O at 1.66 Å; O–O contacts of 1.21 Å.
Volume 20.91 Å³/atom. Energy +1.1 meV/atom.
By those neighbours, no two Al share an anion; no two As share an anion; no two Xe share an anion. All the bonds between cations and anions together form isolated groups and sheets.

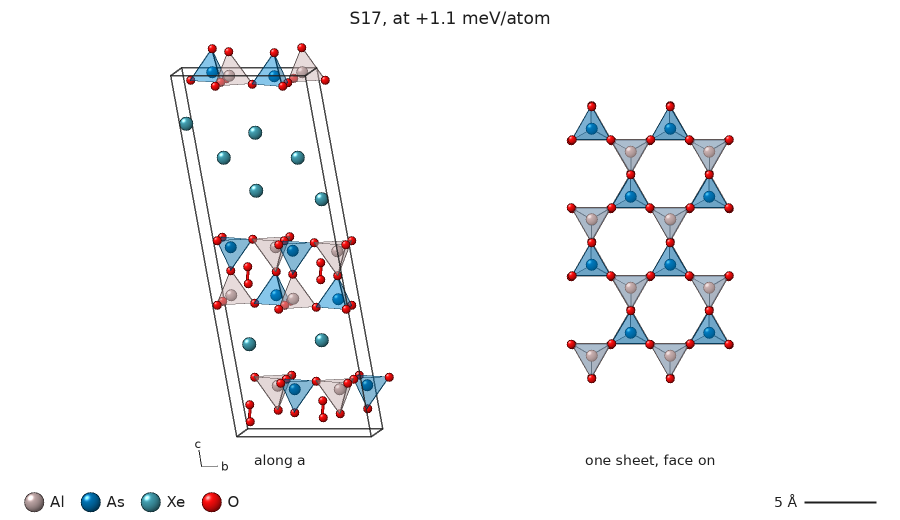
S17, at +1.1 meV/atom, seen along a (left) and as one sheet, face on (right), with its conventional cell outlined. Polyhedra are drawn round Al and As.

S32, with 64 atoms in the cell that was calculated:
P1; a 5.526, b 9.585, c 25.656, α 90.6, β 91.3, γ 90.0
Al 0.180 0.821 0.486
Al 0.740 0.670 0.999
Al 0.226 0.832 0.868
Al 0.694 0.658 0.618
Al 0.680 0.321 0.486
Al 0.241 0.170 0.999
Al 0.727 0.332 0.868
Al 0.194 0.158 0.618
As 0.680 0.654 0.486
As 0.241 0.836 0.000
As 0.726 0.665 0.867
As 0.194 0.825 0.619
As 0.179 0.154 0.486
As 0.741 0.337 0.000
As 0.226 0.165 0.867
As 0.694 0.325 0.619
Xe 0.681 0.282 0.248
Xe 0.761 0.012 0.122
Xe 0.190 0.496 0.355
Xe 0.747 0.710 0.237
Xe 0.237 0.498 0.131
Xe 0.656 0.980 0.363
Xe 0.711 0.995 0.743
Xe 0.210 0.495 0.743
O 0.687 0.656 0.550
O 0.736 0.002 0.957
O 0.234 0.834 0.935
O 0.487 0.756 0.022
O 0.999 0.756 0.022
O 0.244 0.000 0.022
O 0.433 0.734 0.464
O 0.921 0.735 0.463
O 0.678 0.491 0.463
O 0.185 0.489 0.529
O 0.733 0.667 0.932
O 0.690 0.990 0.576
O 0.187 0.823 0.554
O 0.441 0.744 0.641
O 0.953 0.744 0.641
O 0.197 0.988 0.641
O 0.479 0.746 0.845
O 0.967 0.746 0.845
O 0.724 0.502 0.845
O 0.231 0.500 0.910
O 0.186 0.156 0.550
O 0.236 0.502 0.957
O 0.734 0.335 0.935
O 0.988 0.256 0.022
O 0.499 0.256 0.022
O 0.743 0.500 0.022
O 0.933 0.235 0.463
O 0.421 0.235 0.463
O 0.177 0.991 0.464
O 0.684 0.989 0.528
O 0.234 0.167 0.932
O 0.190 0.490 0.576
O 0.687 0.323 0.554
O 0.941 0.244 0.641
O 0.453 0.244 0.641
O 0.697 0.488 0.641
O 0.980 0.246 0.845
O 0.468 0.246 0.845
O 0.224 0.002 0.845
O 0.731 0.000 0.910
Al has 4 O at 1.73–1.74 Å; As has 4 O at 1.66 Å; O–O contacts of 1.21 Å.
Volume 21.23 Å³/atom. Energy +1.4 meV/atom.
By those neighbours, no two Al share an anion; no two As share an anion; no two Xe share an anion. All the bonds between cations and anions together form isolated groups and sheets.

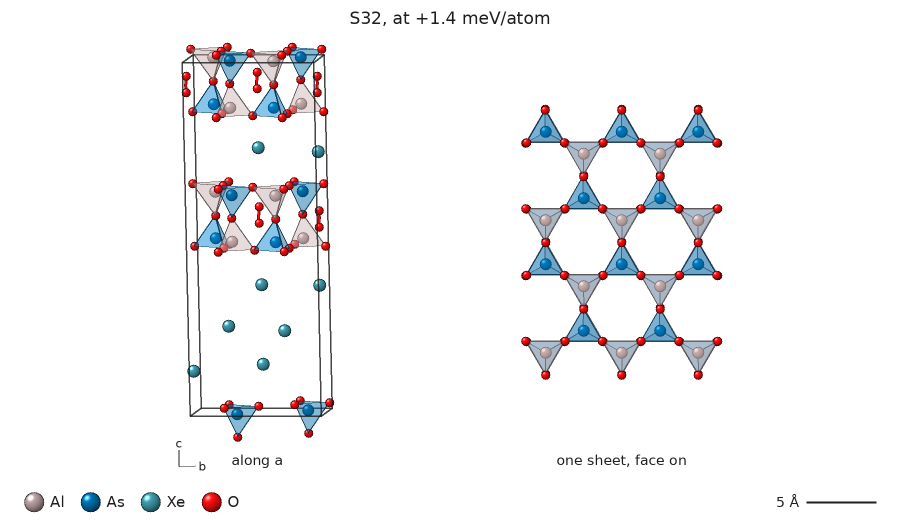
S32, at +1.4 meV/atom, seen along a (left) and as one sheet, face on (right), with its conventional cell outlined. Polyhedra are drawn round Al and As.

S36, with 64 atoms in the cell that was calculated:
P1; a 5.529, b 9.579, c 25.773, α 91.6, β 92.8, γ 90.0
Al 0.149 0.812 0.487
Al 0.267 0.183 0.998
Al 0.238 0.839 0.867
Al 0.678 0.655 0.618
Al 0.648 0.312 0.487
Al 0.767 0.683 0.998
Al 0.738 0.339 0.867
Al 0.178 0.155 0.618
As 0.648 0.645 0.486
As 0.768 0.349 0.999
As 0.737 0.672 0.866
As 0.179 0.822 0.619
As 0.148 0.145 0.486
As 0.268 0.849 0.999
As 0.237 0.172 0.866
As 0.678 0.322 0.619
Xe 0.138 0.812 0.248
Xe 0.295 0.528 0.124
Xe 0.646 0.965 0.362
Xe 0.484 0.253 0.246
Xe 0.799 0.025 0.124
Xe 0.079 0.472 0.357
Xe 0.708 0.997 0.742
Xe 0.208 0.497 0.742
O 0.662 0.650 0.550
O 0.758 0.013 0.956
O 0.253 0.844 0.934
O 0.017 0.270 0.021
O 0.529 0.269 0.021
O 0.772 0.514 0.021
O 0.899 0.224 0.464
O 0.386 0.225 0.464
O 0.144 0.981 0.464
O 0.157 0.482 0.529
O 0.752 0.677 0.931
O 0.669 0.985 0.576
O 0.164 0.817 0.554
O 0.427 0.742 0.641
O 0.939 0.743 0.641
O 0.184 0.986 0.641
O 0.489 0.752 0.844
O 0.976 0.752 0.844
O 0.732 0.508 0.844
O 0.247 0.509 0.909
O 0.163 0.150 0.550
O 0.258 0.513 0.956
O 0.753 0.344 0.934
O 0.517 0.770 0.021
O 0.029 0.770 0.021
O 0.272 0.014 0.021
O 0.399 0.725 0.464
O 0.887 0.724 0.464
O 0.642 0.481 0.464
O 0.658 0.982 0.529
O 0.252 0.177 0.931
O 0.168 0.485 0.576
O 0.663 0.317 0.554
O 0.927 0.242 0.641
O 0.439 0.243 0.641
O 0.684 0.486 0.641
O 0.989 0.252 0.844
O 0.476 0.252 0.844
O 0.232 0.008 0.844
O 0.747 0.009 0.909
Al has 4 O at 1.73–1.74 Å; As has 4 O at 1.66 Å; O–O contacts of 1.21 Å.
Volume 21.29 Å³/atom. Energy +1.5 meV/atom.
By those neighbours, no two Al share an anion; no two As share an anion; no two Xe share an anion. All the bonds between cations and anions together form isolated groups and sheets.

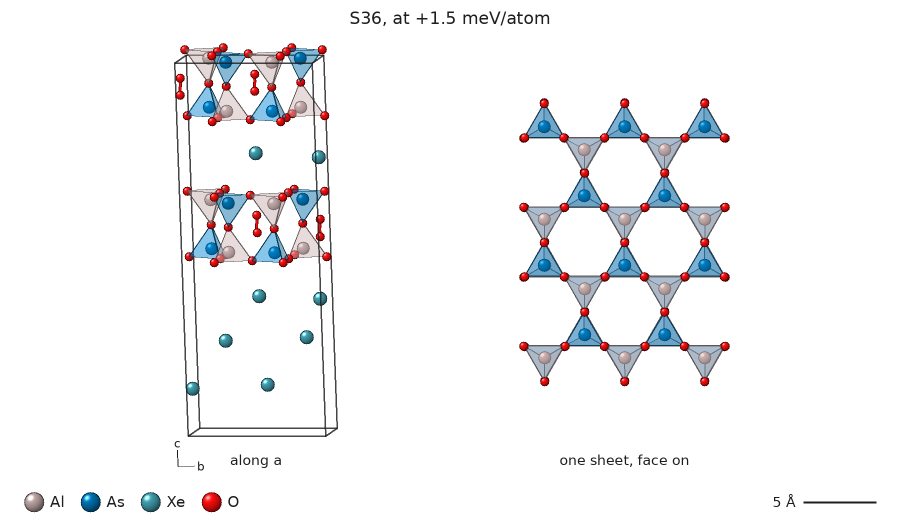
S36, at +1.5 meV/atom, seen along a (left) and as one sheet, face on (right), with its conventional cell outlined. Polyhedra are drawn round Al and As.

S123, with 48 atoms in the cell that was calculated:
P1; a 5.644, b 13.311, c 14.257, α 91.0, β 100.1, γ 102.2
Al 0.362 0.718 0.913
Al 0.636 0.083 0.133
Al 0.701 0.406 0.968
Al 0.970 0.734 0.136
Al 0.016 0.036 0.914
Al 0.286 0.384 0.185
As 0.087 0.980 0.141
As 0.484 0.967 0.917
As 0.414 0.629 0.128
As 0.828 0.653 0.909
As 0.761 0.335 0.185
As 0.143 0.289 0.968
Xe 0.660 0.870 0.382
Xe 0.882 0.065 0.634
Xe 0.049 0.624 0.402
Xe 0.266 0.822 0.646
Xe 0.305 0.127 0.416
Xe 0.949 0.345 0.510
O 0.675 0.215 0.141
O 0.224 0.990 0.854
O 0.911 0.049 0.183
O 0.725 0.572 0.647
O 0.440 0.847 0.954
O 0.571 0.051 0.011
O 0.711 0.989 0.854
O 0.038 0.976 0.022
O 0.502 0.200 0.759
O 0.384 0.028 0.185
O 0.011 0.861 0.177
O 0.578 0.686 0.849
O 0.243 0.694 0.178
O 0.067 0.447 0.758
O 0.772 0.528 0.929
O 0.915 0.724 0.012
O 0.059 0.682 0.849
O 0.375 0.641 0.011
O 0.608 0.617 0.589
O 0.710 0.666 0.177
O 0.318 0.505 0.143
O 0.894 0.335 0.927
O 0.561 0.362 0.250
O 0.514 0.281 0.721
O 0.091 0.168 0.928
O 0.198 0.294 0.087
O 0.387 0.354 0.927
O 0.758 0.412 0.093
O 0.258 0.492 0.736
O 0.045 0.359 0.250
Al has 4 O at 1.72–1.76 Å; As has 4 O at 1.65–1.68 Å; O–O contacts of 1.21 Å.
Volume 21.44 Å³/atom. Energy +11.6 meV/atom.
By those neighbours, no two Al share an anion; no two As share an anion; no two Xe share an anion. All the bonds between cations and anions together form isolated groups and sheets.

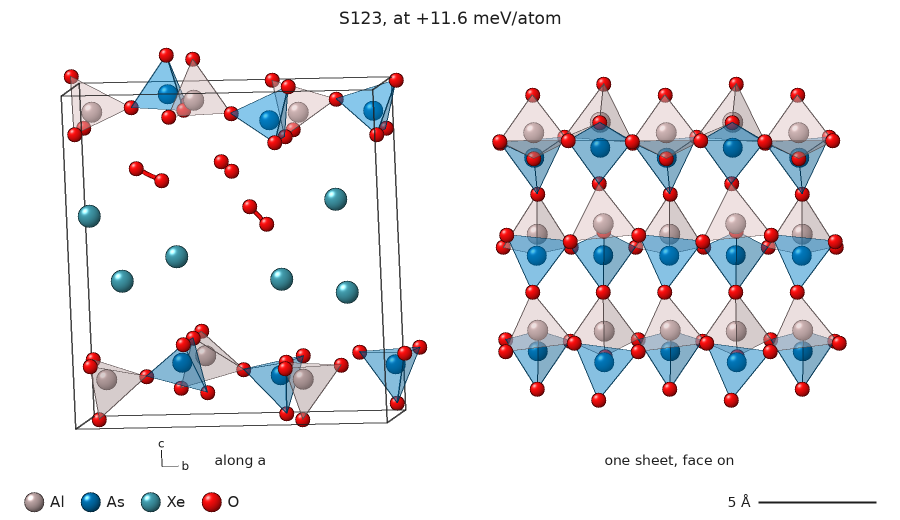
S123, at +11.6 meV/atom, seen along a (left) and as one sheet, face on (right), with its conventional cell outlined. Polyhedra are drawn round Al and As.

S139, with 48 atoms in the cell that was calculated:
P1; a 5.648, b 13.324, c 14.425, α 92.9, β 90.3, γ 102.2
Al 0.431 0.275 0.087
Al 0.243 0.914 0.879
Al 0.070 0.591 0.037
Al 0.923 0.265 0.869
Al 0.769 0.961 0.091
Al 0.574 0.613 0.825
As 0.794 0.019 0.871
As 0.303 0.027 0.088
As 0.475 0.368 0.877
As 0.965 0.344 0.091
As 0.098 0.661 0.826
As 0.628 0.708 0.037
Xe 0.854 0.168 0.581
Xe 0.730 0.912 0.357
Xe 0.485 0.419 0.594
Xe 0.348 0.177 0.351
Xe 0.714 0.839 0.624
Xe 0.106 0.639 0.503
O 0.151 0.782 0.867
O 0.049 0.006 0.149
O 0.529 0.951 0.831
O 0.026 0.430 0.320
O 0.361 0.145 0.050
O 0.261 0.941 0.998
O 0.537 0.007 0.150
O 0.802 0.024 0.987
O 0.170 0.801 0.226
O 0.022 0.970 0.830
O 0.823 0.136 0.834
O 0.708 0.308 0.148
O 0.214 0.308 0.826
O 0.584 0.581 0.309
O 0.024 0.469 0.076
O 0.936 0.276 0.989
O 0.194 0.312 0.148
O 0.474 0.350 0.990
O 0.910 0.376 0.376
O 0.708 0.330 0.827
O 0.505 0.493 0.869
O 0.356 0.657 0.077
O 0.842 0.633 0.762
O 0.140 0.721 0.264
O 0.703 0.829 0.075
O 0.621 0.703 0.921
O 0.834 0.648 0.076
O 0.062 0.584 0.915
O 0.552 0.518 0.244
O 0.328 0.637 0.763
Al has 4 O at 1.72–1.76 Å; As has 4 O at 1.65–1.68 Å; O–O contacts of 1.21 Å.
Volume 22.07 Å³/atom. Energy +12.9 meV/atom.
By those neighbours, no two Al share an anion; no two As share an anion; no two Xe share an anion. All the bonds between cations and anions together form isolated groups and sheets.

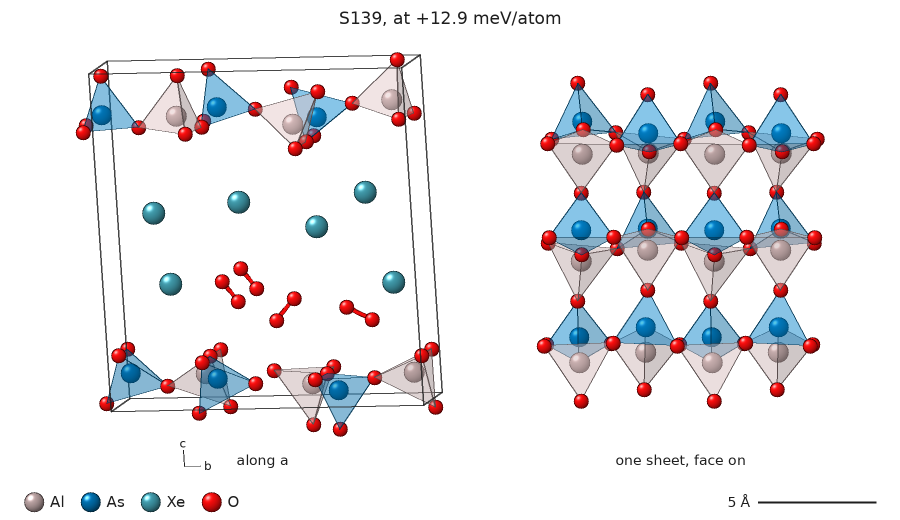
S139, at +12.9 meV/atom, seen along a (left) and as one sheet, face on (right), with its conventional cell outlined. Polyhedra are drawn round Al and As.

S147, with 64 atoms in the cell that was calculated:
P1; a 5.645, b 16.727, c 17.337, α 61.7, β 90.0, γ 80.8
Al 0.508 0.034 0.270
Al 0.600 0.881 0.590
Al 0.003 0.096 0.972
Al 0.106 0.821 0.849
Al 0.508 0.035 0.770
Al 0.602 0.884 0.088
Al 0.003 0.093 0.473
Al 0.106 0.821 0.348
As 0.102 0.884 0.007
As 0.503 0.094 0.429
As 0.605 0.822 0.805
As 0.007 0.034 0.187
As 0.100 0.880 0.508
As 0.503 0.097 0.927
As 0.604 0.822 0.303
As 0.009 0.034 0.687
Xe 0.721 0.616 0.220
Xe 0.848 0.353 0.426
Xe 0.229 0.611 0.770
Xe 0.321 0.399 0.226
Xe 0.727 0.616 0.582
Xe 0.754 0.531 0.010
Xe 0.263 0.528 0.449
Xe 0.835 0.386 0.860
O 0.582 0.854 0.699
O 0.230 0.154 0.419
O 0.891 0.838 0.577
O 0.872 0.243 0.231
O 0.529 0.062 0.352
O 0.547 0.004 0.027
O 0.716 0.154 0.423
O 0.051 0.999 0.957
O 0.361 0.249 0.032
O 0.379 0.841 0.058
O 0.079 0.852 0.930
O 0.731 0.077 0.199
O 0.393 0.760 0.854
O 0.427 0.292 0.065
O 0.028 0.064 0.082
O 0.061 0.919 0.744
O 0.216 0.077 0.217
O 0.562 0.914 0.820
O 0.929 0.275 0.157
O 0.878 0.761 0.851
O 0.577 0.860 0.196
O 0.230 0.158 0.918
O 0.897 0.842 0.077
O 0.829 0.250 0.731
O 0.528 0.066 0.850
O 0.545 0.001 0.529
O 0.716 0.158 0.922
O 0.049 0.995 0.458
O 0.398 0.230 0.547
O 0.374 0.838 0.561
O 0.084 0.848 0.432
O 0.734 0.076 0.700
O 0.392 0.761 0.351
O 0.409 0.266 0.593
O 0.029 0.062 0.583
O 0.058 0.920 0.244
O 0.216 0.077 0.717
O 0.562 0.913 0.321
O 0.917 0.294 0.664
O 0.877 0.761 0.348
Al has 4 O at 1.72–1.76 Å; As has 4 O at 1.65–1.67 Å; O–O contacts of 1.21 Å.
Volume 22.15 Å³/atom. Energy +13.6 meV/atom.
By those neighbours, no two Al share an anion; no two As share an anion; no two Xe share an anion. All the bonds between cations and anions together form isolated groups and sheets.

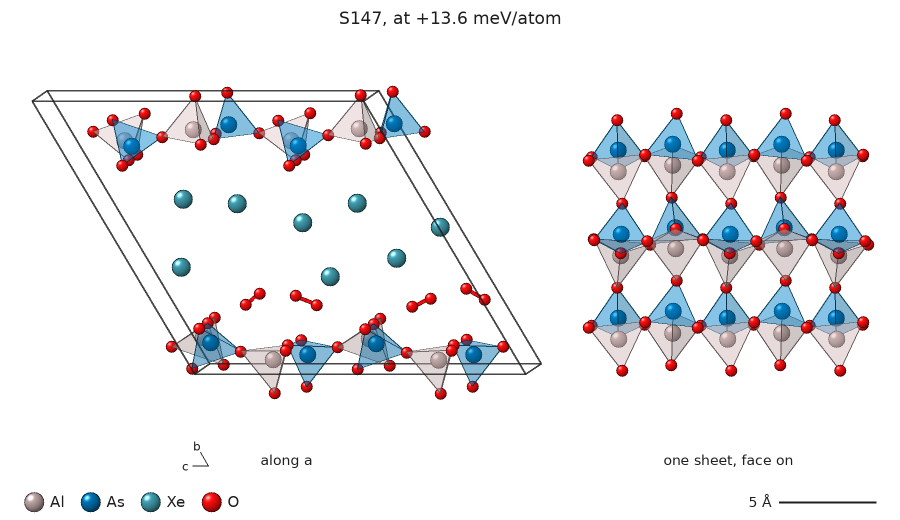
S147, at +13.6 meV/atom, seen along a (left) and as one sheet, face on (right), with its conventional cell outlined. Polyhedra are drawn round Al and As.

The lowest state's formation energy from the elements is -1.691 eV per atom. It lies at +33.6 meV/atom against the lowest mixture of the competing phases that were tried. At 0 K in this potential, AlAsXeO5 is unstable against decomposition into Xe, AlAsO4 and O2. In this potential, at 100 K AlAsXeO5 is unstable, and would split into AlAsO4, Xe and O2 gas; at 200, 300, 450, 600, 750 and 900 K it is unstable, and would split into AlAsO4, O2 gas and Xe gas.
